# Isotope shifts of the vibrations: MgTiH2N, polymorph S1

The nominal charges in MgTiH2N are Mg +2, Ti +3, H -1 and N -3.

The modes are from r²SCAN+rVV10, in our DFT code. The log of the vibrations tells of the occupations.

Changing an isotope changes the masses and leaves the force constants alone, so the shifts show which atoms each line belongs to. The dynamical matrix was built again from the force constants that were calculated for the vibrations at Γ, with each of the elements below in turn given another mass, and modes were paired by the overlap of their eigenvectors. A star marks a pair whose squared overlap is under 0.7, where the new mass mixes neighbouring modes and the shift means little. The masses are physical constants.

| Element | Usual mass (amu) | Substituted mass (amu) |
| --- | --- | --- |
| H | 1.008 | 2.014 |
| N | 14.007 | 15.000 |
| Mg | 24.305 | 25.983 |
| Ti | 47.867 | 49.945 |

| cm⁻¹ | Symmetry | H's share (%), and shift with ²H (cm⁻¹) | N's share (%), and shift with ¹⁵N (cm⁻¹) | Mg's share (%), and shift with ²⁶Mg (cm⁻¹) | Ti's share (%), and shift with ⁵⁰Ti (cm⁻¹) |
| --- | --- | --- | --- | --- | --- |
| 42.5 | A″ | 2, -0.34 | 15, -0.23 | 29, -0.41 | 54, -0.49 |
| 46.3 | A′ | 2, -0.35 | 17, -0.28 | 19, -0.31 | 62, -0.61 |
| 46.3 | A″ | 2, -0.35 | 17, -0.28 | 19, -0.31 | 62, -0.61 |
| 97.6 | A′ | 1, -0.42 | 0, -0.01 | 98, -3.13 | 1, -0.03 |
| 102.9 | A″ | 1, -0.51 | 1, -0.05 | 93, -3.15 | 4, -0.10 |
| 118.5 | A′ | 4, -2.38 | 3, -0.13 | 80, -3.16 | 13, -0.33 |
| 118.5 | A″ | 4, -2.38 | 3, -0.13 | 80, -3.16 | 13, -0.33 |
| 123.7 | A″ | 2, -1.08 | 0, 0.00 | 97, -3.95 | 1, -0.03 |
| 123.7 | A′ | 2, -1.08 | 0, 0.00 | 97, -3.95 | 1, -0.03 |
| 134.4 | A″ | 3, -2.03 | 4, -0.17 | 75, -3.35 | 18, -0.54 |
| 134.4 | A′ | 3, -2.03 | 4, -0.17 | 75, -3.35 | 18, -0.54 |
| 171.7 | A″ | 3, -2.29 | 3, -0.17 | 86, -4.88 | 8, -0.31 |
| 182.5 | A′ | 2, -1.88 | 6, -0.40 | 59, -3.60 | 33, -1.28 |
| 182.6 | A″ | 2, -1.88 | 6, -0.40 | 59, -3.60 | 33, -1.28 |
| 188.1 | A′ | 2, -2.26 | 5, -0.35 | 84, -5.18 | 9, -0.36 |
| 189.7 | A″ | 2, -1.61 | 5, -0.37 | 67, -4.22 | 26, -1.04 |
| 189.7 | A′ | 2, -1.61 | 5, -0.37 | 67, -4.23 | 26, -1.03 |
| 215.7 | A″ | 1, -0.96 | 0, -0.01 | 16, -1.08 | 83, -3.74 |
| 215.7 | A′ | 1, -0.96 | 0, -0.01 | 16, -1.09 | 83, -3.74 |
| 217.6 | A′ | 1, -0.86 | 0, -0.02 | 21, -1.46 | 78, -3.61* |
| 217.6 | A″ | 1, -0.87 | 0, -0.02 | 22, -1.47 | 77, -3.54 |
| 218.5 | A′ | 0, -0.04 | 1, -0.07 | 5, -0.38 | 94, -4.23* |
| 218.5 | A″ | 0, -0.03 | 1, -0.07 | 5, -0.38 | 94, -4.30 |
| 224.4 | A′ | 0, -0.03 | 1, -0.09 | 4, -0.33 | 95, -4.48 |
| 224.4 | A″ | 0, -0.03 | 1, -0.09 | 4, -0.33 | 95, -4.48 |
| 239.4 | A″ | 0, -0.41 | 2, -0.13 | 68, -5.62 | 30, -1.60 |
| 239.4 | A′ | 0, -0.41 | 2, -0.13 | 68, -5.62 | 30, -1.60 |
| 239.9 | A′ | 0, -0.43 | 2, -0.13 | 70, -5.74 | 28, -1.53 |
| 239.9 | A″ | 0, -0.43 | 2, -0.13 | 70, -5.74 | 28, -1.52 |
| 275.9 | A′ | 2, -2.38 | 4, -0.44 | 43, -4.02 | 51, -3.01 |
| 289.2 | A′ | 0, -0.62 | 1, -0.08 | 24, -2.67 | 75, -4.70 |
| 289.3 | A′ | 0, -0.62 | 1, -0.08 | 24, -2.68 | 75, -4.69 |
| 289.6 | A″ | 0, -0.60 | 1, -0.09 | 23, -2.59 | 76, -4.75 |
| 289.6 | A″ | 0, -0.60 | 1, -0.09 | 23, -2.60 | 76, -4.74 |
| 292.8 | A″ | 2, -2.71 | 5, -0.53 | 40, -4.04 | 53, -3.34 |
| 301.8 | A′ | 0, -0.35 | 0, -0.05 | 24, -2.31 | 75, -4.70 |
| 301.8 | A″ | 0, -0.35 | 0, -0.05 | 24, -2.32 | 75, -4.70 |
| 303.4 | A′ | 0, -0.37 | 1, -0.10 | 23, -2.21 | 76, -4.79 |
| 303.7 | A″ | 0, -0.44 | 1, -0.12 | 25, -2.38 | 74, -4.62 |
| 315.9 | A″ | 1, -1.55 | 0, -0.03 | 80, -8.64 | 19, -1.46 |
| 316.0 | A″ | 1, -1.54 | 0, -0.03 | 80, -8.63 | 19, -1.46 |
| 316.8 | A′ | 1, -1.41 | 0, -0.03 | 81, -8.75 | 18, -1.43 |
| 316.8 | A′ | 1, -1.40 | 0, -0.03 | 81, -8.73 | 18, -1.44 |
| 323.4 | A′ | 1, -2.04 | 1, -0.17 | 18, 0.19* | 80, -5.77 |
| 323.5 | A″ | 1, -2.05 | 1, -0.16 | 17, 0.04* | 80, -5.80 |
| 323.5 | A′ | 1, -2.07 | 2, -0.19 | 17, 0.00* | 80, -5.79 |
| 323.7 | A″ | 1, -2.12 | 2, -0.20 | 20, 0.04* | 77, -5.67 |
| 326.2 | A′ | 1, -1.69 | 1, -0.07 | 41, -8.49* | 58, -5.06 |
| 326.2 | A″ | 1, -1.71 | 1, -0.07 | 42, -8.63* | 56, -4.99* |
| 326.3 | A″ | 1, -1.74 | 1, -0.08 | 41, -8.73* | 58, -4.99* |
| 326.4 | A′ | 1, -1.72 | 1, -0.07 | 40, -8.69* | 58, -5.09 |
| 329.3 | A′ | 1, -1.46 | 1, -0.09 | 43, -2.81 | 55, -2.51 |
| 329.4 | A′ | 1, -1.45 | 1, -0.09 | 42, -2.70 | 57, -2.54 |
| 329.5 | A″ | 1, -1.37 | 1, -0.09 | 43, -2.79 | 56, -2.52* |
| 329.6 | A″ | 1, -1.36 | 1, -0.08 | 41, -2.67 | 58, -2.59* |
| 345.2 | A′ | 1, -1.75 | 0, -0.05 | 67, -6.91 | 31, -2.01 |
| 345.3 | A′ | 1, -1.75 | 0, -0.05 | 67, -6.67 | 32, -2.05 |
| 345.5 | A″ | 1, -1.73 | 0, -0.06 | 68, -7.00 | 31, -2.00 |
| 345.6 | A″ | 1, -1.73 | 0, -0.05 | 67, -6.77 | 32, -2.03 |
| 356.3 | A′ | 0, -0.24 | 0, -0.04 | 92, -10.56 | 7, -0.49 |
| 356.4 | A″ | 0, -0.20 | 0, -0.04 | 92, -10.55 | 7, -0.49 |
| 367.4 | A′ | 0, -0.47 | 0, -0.01 | 95, -11.31 | 5, -0.38 |
| 367.4 | A″ | 0, -0.47 | 0, -0.01 | 94, -11.31 | 5, -0.38 |
| 391.8 | A′ | 0, -0.30 | 1, -0.12 | 34, -3.98 | 65, -5.18 |
| 391.9 | A″ | 0, -0.27 | 1, -0.11 | 34, -3.97 | 65, -5.19 |
| 391.9 | A′ | 0, -0.29 | 0, -0.07 | 34, -3.97 | 65, -5.21 |
| 392.0 | A″ | 0, -0.26 | 0, -0.07 | 34, -3.96 | 65, -5.22 |
| 413.2 | A″ | 1, -2.06 | 4, -0.64 | 37, -4.90 | 58, -4.99 |
| 415.7 | A′ | 1, -2.10 | 4, -0.56 | 37, -4.90 | 59, -5.09 |
| 429.2 | A′ | 0, -0.21 | 83, -11.97 | 10, -1.42 | 6, -0.57 |
| 429.2 | A″ | 0, -0.21 | 83, -11.98 | 10, -1.42 | 6, -0.57 |
| 429.4 | A″ | 0, -0.19 | 83, -12.01 | 10, -1.44 | 6, -0.55 |
| 429.4 | A′ | 0, -0.19 | 83, -12.01 | 10, -1.44 | 6, -0.56 |
| 498.8 | A′ | 3, -8.88 | 97, -16.27 | 0, -0.07 | 0, -0.03 |
| 498.9 | A″ | 3, -8.83 | 97, -16.28 | 0, -0.07 | 0, -0.02 |
| 499.2 | A′ | 3, -8.85 | 97, -16.26 | 1, -0.08 | 0, -0.03 |
| 499.3 | A″ | 3, -8.80 | 97, -16.27 | 1, -0.08 | 0, -0.03 |
| 517.8 | A′ | 1, -3.42 | 99, -17.18 | 0, -0.03 | 1, -0.06 |
| 517.8 | A″ | 1, -3.42 | 99, -17.18 | 0, -0.03 | 1, -0.06 |
| 524.9 | A′ | 1, -3.87 | 98, -17.36 | 0, -0.07 | 1, -0.07 |
| 524.9 | A″ | 1, -3.78 | 98, -17.37 | 0, -0.06 | 1, -0.07 |
| 554.8 | A′ | 0, -0.43* | 91, -17.15 | 0, -0.04 | 8, -0.98 |
| 554.8 | A″ | 0, -0.44 | 91, -17.15 | 0, -0.04 | 8, -0.98 |
| 555.6 | A″ | 0, -0.36 | 91, -16.96 | 0, -0.04 | 9, -1.03 |
| 555.6 | A′ | 0, -0.78 | 91, -16.96 | 0, -0.04 | 9, -1.03 |
| 556.9 | A″ | 1, -6.75 | 97, -18.11 | 1, -0.11 | 1, -0.15 |
| 556.9 | A′ | 1, -6.69* | 97, -18.11 | 1, -0.11 | 1, -0.15 |
| 559.1 | A′ | 1, -10.02* | 97, -18.27 | 1, -0.12 | 1, -0.16 |
| 559.3 | A″ | 1, -7.66* | 97, -18.30 | 1, -0.11 | 1, -0.15 |
| 577.4 | A″ | 0, 0.13* | 97, -18.93 | 0, 0.00 | 2, -0.25 |
| 577.5 | A′ | 0, 0.08* | 97, -18.93 | 0, 0.00 | 2, -0.25 |
| 578.2 | A″ | 0, -0.07* | 97, -18.92 | 0, 0.00 | 2, -0.28 |
| 578.2 | A′ | 0, 0.00* | 97, -18.92 | 0, 0.00 | 2, -0.27 |
| 582.5 | A′ | 0, 0.83 | 97, -19.05 | 0, -0.03 | 2, -0.29 |
| 582.6 | A″ | 0, 0.80 | 97, -19.08 | 0, -0.02 | 2, -0.28 |
| 582.7 | A″ | 0, 1.24 | 98, -19.17 | 0, -0.03 | 2, -0.22 |
| 582.7 | A′ | 0, 1.06 | 98, -19.17 | 0, -0.03 | 2, -0.22 |
| 610.5 | A′ | 4, -4.88* | 89, -19.05 | 1, -0.20 | 6, -0.90 |
| 610.7 | A′ | 1, -5.60* | 98, -20.17 | 0, -0.02 | 1, -0.12 |
| 610.7 | A″ | 1, -5.76* | 98, -20.17 | 0, -0.02 | 1, -0.12 |
| 612.4 | A″ | 1, -6.15* | 97, -20.04 | 0, -0.07 | 2, -0.21 |
| 619.6 | A′ | 5, -63.64* | 76, -15.43 | 1, -0.15 | 17, -2.07 |
| 624.8 | A″ | 2, -5.92 | 82, -17.27 | 0, 0.00 | 17, -2.20 |
| 633.1 | A′ | 6, -11.70* | 89, -18.99 | 3, -0.62 | 2, -0.21 |
| 645.7 | A″ | 9, -69.14* | 80, -17.23 | 5, -0.97 | 6, -0.82 |
| 803.1 | A″ | 99, -232.66* | 1, -0.19 | 1, -0.14 | 0, -0.01 |
| 803.1 | A′ | 99, -232.57* | 1, -0.19 | 1, -0.14 | 0, -0.01 |
| 803.8 | A′ | 99, -232.07* | 1, -0.19 | 1, -0.14 | 0, -0.01 |
| 803.8 | A″ | 99, -232.28* | 1, -0.19 | 1, -0.14 | 0, -0.01 |
| 854.6 | A′ | 98, -238.52* | 0, -0.10 | 2, -0.48 | 0, 0.00 |
| 854.6 | A″ | 98, -238.35* | 0, -0.10 | 2, -0.48 | 0, 0.00 |
| 855.2 | A″ | 98, -238.52* | 0, -0.09 | 2, -0.48 | 0, 0.00 |
| 855.2 | A′ | 98, -238.50* | 0, -0.09 | 2, -0.48 | 0, 0.00 |
| 886.4 | A′ | 90, -164.12* | 8, -2.31 | 1, -0.32 | 1, -0.26 |
| 888.0 | A″ | 93, -236.58* | 5, -1.42 | 1, -0.30 | 1, -0.15 |
| 913.2 | A′ | 93, -263.54* | 5, -1.29 | 1, -0.43 | 1, -0.14 |
| 919.5 | A″ | 93, -198.34* | 5, -1.36 | 2, -0.52 | 1, -0.17 |
| 945.4 | A′ | 98, -267.86 | 1, -0.18 | 1, -0.37 | 0, -0.04 |
| 945.4 | A″ | 98, -267.86 | 1, -0.18 | 1, -0.37 | 0, -0.04 |
| 945.6 | A″ | 98, -267.93 | 1, -0.18 | 1, -0.37 | 0, -0.04 |
| 945.6 | A′ | 98, -267.94 | 1, -0.18 | 1, -0.37 | 0, -0.04 |
| 970.1 | A″ | 98, -275.02 | 1, -0.20 | 1, -0.33 | 0, -0.04 |
| 970.1 | A′ | 98, -275.03 | 1, -0.20 | 1, -0.33 | 0, -0.04 |
| 993.0 | A′ | 98, -279.53 | 2, -0.50 | 1, -0.22 | 0, -0.03 |
| 993.1 | A″ | 98, -279.65 | 2, -0.49 | 1, -0.22 | 0, -0.03 |
| 993.3 | A′ | 98, -279.61 | 2, -0.50 | 1, -0.22 | 0, -0.03 |
| 993.4 | A″ | 98, -279.68 | 2, -0.49 | 1, -0.22 | 0, -0.03 |
| 1001.1 | A″ | 99, -288.47 | 1, -0.21 | 0, -0.02 | 0, -0.04 |
| 1001.2 | A′ | 99, -289.03 | 1, -0.22 | 0, -0.02 | 0, -0.04 |
| 1036.5 | A″ | 97, -292.24 | 0, -0.09 | 2, -0.80 | 0, -0.08 |
| 1036.5 | A′ | 97, -292.24 | 0, -0.09 | 2, -0.79 | 0, -0.08 |
| 1036.6 | A″ | 97, -292.25 | 0, -0.09 | 2, -0.80 | 0, -0.07 |
| 1036.6 | A′ | 97, -292.24 | 0, -0.09 | 2, -0.80 | 0, -0.08 |
| 1052.9 | A′ | 99, -302.27 | 0, -0.06 | 1, -0.20 | 1, -0.13 |
| 1052.9 | A″ | 99, -302.28 | 0, -0.06 | 1, -0.20 | 1, -0.13 |
| 1064.9 | A′ | 98, -302.39 | 1, -0.31 | 0, -0.01 | 1, -0.20 |
| 1065.0 | A″ | 98, -302.44 | 1, -0.31 | 0, -0.01 | 1, -0.20 |
| 1076.0 | A″ | 99, -307.95 | 1, -0.25 | 0, -0.17 | 0, -0.03 |
| 1076.1 | A′ | 99, -307.93 | 1, -0.25 | 0, -0.17 | 0, -0.03 |
| 1077.0 | A″ | 99, -308.37 | 1, -0.24 | 0, -0.17 | 0, -0.03 |
| 1077.1 | A′ | 99, -308.36 | 1, -0.24 | 0, -0.17 | 0, -0.03 |
| 1101.9 | A″ | 99, -317.77 | 0, -0.13 | 0, -0.11 | 0, -0.07 |
| 1102.0 | A′ | 99, -317.88 | 0, -0.12 | 0, -0.11 | 0, -0.07 |
| 1102.0 | A″ | 99, -317.80 | 0, -0.13 | 0, -0.11 | 0, -0.07 |
| 1102.1 | A′ | 99, -317.93 | 0, -0.12 | 0, -0.11 | 0, -0.07 |
| 1134.6 | A′ | 98, -322.35 | 0, -0.08 | 2, -0.71 | 0, -0.01 |
| 1135.2 | A″ | 98, -322.74 | 0, -0.07 | 2, -0.71 | 0, -0.01 |
| 1186.1 | A″ | 99, -342.00 | 0, -0.01 | 1, -0.36 | 0, -0.03 |
| 1186.1 | A′ | 99, -342.01 | 0, -0.01 | 1, -0.36 | 0, -0.03 |
| 1186.3 | A′ | 99, -342.08 | 0, -0.01 | 1, -0.36 | 0, -0.03 |
| 1186.3 | A″ | 99, -342.08 | 0, -0.01 | 1, -0.36 | 0, -0.03 |
| 1223.9 | A″ | 99, -352.97 | 0, -0.04 | 0, -0.14 | 1, -0.16 |
| 1223.9 | A′ | 99, -352.98 | 0, -0.04 | 0, -0.14 | 1, -0.16 |
| 1224.4 | A′ | 99, -353.08 | 0, -0.04 | 0, -0.14 | 1, -0.16 |
| 1224.4 | A″ | 99, -353.09 | 0, -0.04 | 0, -0.14 | 1, -0.16 |
| 1225.4 | A″ | 99, -356.10 | 0, -0.01 | 0, -0.07 | 0, -0.09 |
| 1225.4 | A′ | 99, -356.10 | 0, -0.01 | 0, -0.07 | 0, -0.09 |
| 1272.3 | A″ | 99, -368.82 | 0, -0.12 | 0, -0.05 | 0, -0.07 |
| 1272.3 | A′ | 99, -368.82 | 0, -0.12 | 0, -0.05 | 0, -0.07 |
| 1274.2 | A′ | 99, -369.37 | 0, -0.12 | 0, -0.04 | 0, -0.07 |
| 1274.2 | A″ | 99, -369.37 | 0, -0.12 | 0, -0.04 | 0, -0.07 |
| 1295.1 | A″ | 100, -377.25 | 0, 0.00 | 0, -0.10 | 0, -0.02 |
| 1295.1 | A′ | 100, -377.25 | 0, 0.00 | 0, -0.10 | 0, -0.02 |
| 1305.4 | A′ | 100, -380.35 | 0, -0.01 | 0, 0.00 | 0, -0.08 |
| 1305.4 | A″ | 100, -380.35 | 0, -0.01 | 0, 0.00 | 0, -0.08 |
| 1349.1 | A′ | 99, -391.13 | 0, -0.02 | 0, -0.01 | 1, -0.18 |
| 1349.2 | A″ | 99, -391.17 | 0, -0.02 | 0, -0.01 | 1, -0.18 |
| 1351.5 | A′ | 99, -391.60 | 0, -0.12 | 0, -0.02 | 0, -0.12 |
| 1351.6 | A″ | 99, -391.60 | 0, -0.12 | 0, -0.02 | 0, -0.12 |
| 1353.9 | A′ | 99, -392.31 | 0, -0.11 | 0, -0.02 | 0, -0.12 |
| 1354.0 | A″ | 99, -392.31 | 0, -0.11 | 0, -0.02 | 0, -0.12 |
| 1440.8 | A″ | 99, -416.21 | 0, -0.03 | 1, -0.23 | 0, -0.11 |
| 1442.1 | A′ | 99, -416.13 | 0, -0.04 | 0, -0.23 | 0, -0.13 |
| 1442.6 | A′ | 99, -419.12 | 0, -0.02 | 0, -0.10 | 0, -0.09 |
| 1442.7 | A″ | 99, -419.12 | 0, -0.02 | 0, -0.10 | 0, -0.09 |
| 1442.7 | A′ | 99, -419.13 | 0, -0.02 | 0, -0.10 | 0, -0.09 |
| 1442.7 | A″ | 99, -419.14 | 0, -0.02 | 0, -0.10 | 0, -0.09 |

For a small change of mass, or a mode that the element dominates, and unless the mode mixes with a near one of its own symmetry, a shift is close to ω[√(1 − s(1 − m/m′)) − 1], where m and m′ are the two masses and s is the element's share of the kinetic energy. That is exact for a diatomic molecule, and for any mode to first order in the change of mass. For the mode at 1443 cm⁻¹ (A″) with ²H that is 1442.7 × [√(1 − 0.995 × 0.4995) − 1] = -419.30 cm⁻¹, against -419.14 from the whole matrix. The shifts are harmonic, and leave out the change of volume and the disorder of a mixture of isotopes.

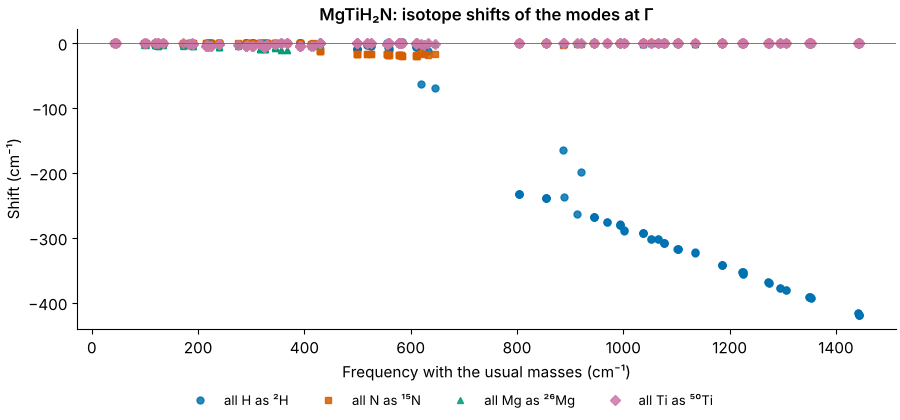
How far each real mode at Γ of polymorph S1 of MgTiH2N moves when all atoms of one element are given another isotope's mass.
